# The melt: density, structure, diffusion and viscosity: Sr5Ge2Cl2, polymorph S1

The nominal charges in Sr5Ge2Cl2 are Sr +2, Ge -4 and Cl -1.

Classical molecular dynamics of the melt in a learned interatomic potential, with diffusion from mean squared displacements and viscosity from the Green–Kubo relation. A melt has no memory of a polymorph, so this holds for the composition. The box holds 216 atoms for 82 ps, so the melt cannot part into two liquids or lose a gas as a real one might, and diffusion in so small a box is somewhat too slow. The nuclei are classical, and the potential has no explicit electrons.

A box of 216 atoms was melted at 2189 K and drawn out into a cube. Copies were run at 1.05, 1.2 and 1.35 times 1450 K, from which a slab of polymorph S1 showed signs of melting beside its melt in the runs on the crystal. The melting point may lie well below that. Each settled for 12 ps and was measured for 20 ps at zero pressure, and then ran for 50 ps at its mean volume with a weak thermostat. The time step was 3 fs.

A run is left out if it swelled to over 2.5 times the volume of the crystal at rest, as when something boils off, or if its volume drifted steadily by over 6% from the first three tenths of the measured stretch to the last three. So is any run hotter than one that swelled.

| T (K) | Volume over the crystal's | Drift (%) | Kept |
| --- | --- | --- | --- |
| 1520 | 1.26 ± 0.01 | 0.0 | yes |
| 1740 | 1.33 ± 0.02 | 2.6 | yes |
| 1960 | 1.38 ± 0.01 | -1.4 | yes |

## Density and heat capacity

The enthalpy is measured from the crystal at rest, whose volume is 30.75 Å³ per atom. Errors are from five blocks, and are doubled, since a melt's blocks are correlated. The density is 1.66054 × 72.696/V, where 72.696 is the mean atomic mass.

| T set (K) | T found (K) | Enthalpy (meV/atom) | V (Å³/atom) | Density (g/cm³) |
| --- | --- | --- | --- | --- |
| 1520 | 1505 | 585.9 ± 12.1 | 38.77 ± 0.27 | 3.114 ± 0.021 |
| 1740 | 1752 | 703.1 ± 8.6 | 40.81 ± 0.54 | 2.958 ± 0.039 |
| 1960 | 1973 | 801.9 ± 20.4 | 42.58 ± 0.30 | 2.835 ± 0.020 |

A melt that is still settling, or boiling, shows a drift. These are successive tenths of each measured stretch, as the enthalpy and V.

| Tenth | 1520 K | 1740 K | 1960 K |
| --- | --- | --- | --- |
| 1 | 578.0, 38.69 | 697.5, 40.53 | 784.9, 42.85 |
| 2 | 579.0, 38.60 | 691.1, 40.07 | 785.2, 42.42 |
| 3 | 602.6, 38.26 | 709.0, 41.06 | 790.2, 42.82 |
| 4 | 599.5, 39.18 | 715.8, 40.85 | 800.8, 42.60 |
| 5 | 585.6, 39.10 | 702.2, 40.87 | 828.5, 42.23 |
| 6 | 604.9, 39.07 | 701.6, 39.82 | 851.8, 43.62 |
| 7 | 594.7, 39.22 | 686.8, 40.07 | 826.7, 43.06 |
| 8 | 580.6, 38.84 | 699.9, 41.28 | 781.5, 42.19 |
| 9 | 572.9, 38.83 | 709.7, 41.55 | 787.3, 41.48 |
| 10 | 561.1, 37.89 | 717.2, 42.03 | 782.5, 42.57 |

A straight line's slope is Σ (T − T̄) y / Σ (T − T̄)², with the temperatures found, and its error is from the points' errors or their scatter, whichever is larger. With y = ln V the expansion is 22.02/109625 = 201 ± 21 × 10⁻⁶/K, and with y the enthalpy the heat capacity is 50631/109625 = 0.4619 meV/K per atom, or 5.36 ± 0.58 k.

## Structure

g(r) is the density of one element's atoms at a distance r from another's, over their mean density. It was gathered in steps of 0.05 Å, and is printed in steps of 0.1 Å from the first that isn't empty.

At 1520 K:

| r (Å) | Cl–Cl | Cl–Ge | Cl–Sr | Ge–Ge | Ge–Sr | Sr–Sr |
| --- | --- | --- | --- | --- | --- | --- |
| 2.15 | 0 | 0 | 0 | 0.02 | 0 | 0 |
| 2.25 | 0 | 0 | 0 | 0.21 | 0 | 0 |
| 2.35 | 0 | 0 | 0.01 | 0.35 | 0 | 0 |
| 2.45 | 0 | 0 | 0.11 | 0.88 | 0 | 0 |
| 2.55 | 0 | 0 | 0.56 | 1.23 | 0.02 | 0 |
| 2.65 | 0.01 | 0 | 1.48 | 0.94 | 0.15 | 0 |
| 2.75 | 0.05 | 0 | 2.43 | 0.86 | 0.66 | 0 |
| 2.85 | 0.15 | 0 | 3.09 | 0.70 | 1.62 | 0 |
| 2.95 | 0.38 | 0.01 | 3.15 | 0.45 | 2.86 | 0 |
| 3.05 | 0.61 | 0.01 | 2.84 | 0.28 | 4.01 | 0.02 |
| 3.15 | 1.13 | 0.02 | 2.33 | 0.22 | 4.43 | 0.06 |
| 3.25 | 1.61 | 0.04 | 1.83 | 0.14 | 4.08 | 0.15 |
| 3.35 | 1.91 | 0.09 | 1.48 | 0.14 | 3.53 | 0.27 |
| 3.45 | 2.20 | 0.10 | 1.17 | 0.12 | 3.00 | 0.50 |
| 3.55 | 2.30 | 0.22 | 0.96 | 0.11 | 2.30 | 0.80 |
| 3.65 | 2.53 | 0.29 | 0.79 | 0.09 | 1.79 | 1.14 |
| 3.75 | 2.32 | 0.52 | 0.74 | 0.12 | 1.40 | 1.38 |
| 3.85 | 2.28 | 0.64 | 0.66 | 0.13 | 1.04 | 1.68 |
| 3.95 | 2.13 | 0.80 | 0.61 | 0.16 | 0.90 | 1.83 |
| 4.05 | 2.00 | 1.03 | 0.57 | 0.25 | 0.75 | 1.95 |
| 4.15 | 1.77 | 1.25 | 0.56 | 0.36 | 0.58 | 1.97 |
| 4.25 | 1.60 | 1.37 | 0.57 | 0.48 | 0.53 | 1.90 |
| 4.35 | 1.42 | 1.48 | 0.50 | 0.58 | 0.47 | 1.79 |
| 4.45 | 1.37 | 1.55 | 0.53 | 0.77 | 0.42 | 1.66 |
| 4.55 | 1.21 | 1.63 | 0.57 | 1.01 | 0.38 | 1.52 |
| 4.65 | 1.15 | 1.60 | 0.55 | 1.21 | 0.37 | 1.44 |
| 4.75 | 1.14 | 1.58 | 0.58 | 1.38 | 0.38 | 1.29 |
| 4.85 | 1.00 | 1.52 | 0.61 | 1.56 | 0.36 | 1.16 |
| 4.95 | 1.04 | 1.41 | 0.63 | 1.74 | 0.40 | 1.10 |
| 5.05 | 1.01 | 1.32 | 0.72 | 1.95 | 0.42 | 0.99 |
| 5.15 | 0.95 | 1.29 | 0.78 | 1.93 | 0.46 | 0.96 |
| 5.25 | 0.96 | 1.26 | 0.78 | 1.89 | 0.49 | 0.91 |
| 5.35 | 0.91 | 1.16 | 0.83 | 1.90 | 0.53 | 0.88 |
| 5.45 | 1.04 | 1.13 | 0.91 | 1.81 | 0.60 | 0.86 |
| 5.55 | 0.95 | 1.10 | 0.95 | 1.75 | 0.66 | 0.85 |
| 5.65 | 0.93 | 1.07 | 0.99 | 1.63 | 0.72 | 0.89 |
| 5.75 | 1.00 | 1.06 | 1.04 | 1.48 | 0.76 | 0.89 |
| 5.85 | 0.94 | 1.05 | 1.09 | 1.38 | 0.83 | 0.90 |
| 5.95 | 0.91 | 1.03 | 1.16 | 1.30 | 0.88 | 0.95 |

At 1740 K:

| r (Å) | Cl–Cl | Cl–Ge | Cl–Sr | Ge–Ge | Ge–Sr | Sr–Sr |
| --- | --- | --- | --- | --- | --- | --- |
| 2.05 | 0 | 0 | 0 | 0.01 | 0 | 0 |
| 2.15 | 0 | 0 | 0 | 0.12 | 0 | 0 |
| 2.25 | 0 | 0 | 0 | 0.38 | 0 | 0 |
| 2.35 | 0 | 0 | 0.03 | 1.03 | 0 | 0 |
| 2.45 | 0 | 0 | 0.19 | 1.48 | 0.01 | 0 |
| 2.55 | 0.01 | 0 | 0.75 | 1.81 | 0.04 | 0 |
| 2.65 | 0.02 | 0 | 1.72 | 1.74 | 0.27 | 0 |
| 2.75 | 0.06 | 0.01 | 2.65 | 1.42 | 0.80 | 0 |
| 2.85 | 0.21 | 0.01 | 2.89 | 0.87 | 1.87 | 0 |
| 2.95 | 0.41 | 0.01 | 2.93 | 0.70 | 3.02 | 0.01 |
| 3.05 | 0.67 | 0.03 | 2.54 | 0.50 | 3.67 | 0.03 |
| 3.15 | 1.14 | 0.05 | 2.10 | 0.33 | 4.10 | 0.09 |
| 3.25 | 1.34 | 0.09 | 1.78 | 0.29 | 3.79 | 0.18 |
| 3.35 | 1.77 | 0.12 | 1.46 | 0.27 | 3.32 | 0.31 |
| 3.45 | 1.94 | 0.19 | 1.16 | 0.22 | 2.72 | 0.50 |
| 3.55 | 2.11 | 0.27 | 0.96 | 0.17 | 2.21 | 0.74 |
| 3.65 | 2.22 | 0.36 | 0.88 | 0.19 | 1.78 | 1.07 |
| 3.75 | 2.19 | 0.44 | 0.78 | 0.21 | 1.37 | 1.32 |
| 3.85 | 2.02 | 0.65 | 0.70 | 0.24 | 1.15 | 1.53 |
| 3.95 | 1.92 | 0.74 | 0.61 | 0.32 | 0.91 | 1.70 |
| 4.05 | 1.93 | 0.98 | 0.58 | 0.35 | 0.76 | 1.80 |
| 4.15 | 1.77 | 1.06 | 0.57 | 0.44 | 0.74 | 1.86 |
| 4.25 | 1.58 | 1.14 | 0.60 | 0.57 | 0.61 | 1.79 |
| 4.35 | 1.60 | 1.27 | 0.62 | 0.70 | 0.53 | 1.78 |
| 4.45 | 1.54 | 1.36 | 0.56 | 0.83 | 0.50 | 1.63 |
| 4.55 | 1.37 | 1.36 | 0.57 | 0.98 | 0.45 | 1.58 |
| 4.65 | 1.25 | 1.39 | 0.64 | 1.17 | 0.45 | 1.46 |
| 4.75 | 1.16 | 1.42 | 0.63 | 1.26 | 0.44 | 1.34 |
| 4.85 | 1.10 | 1.35 | 0.66 | 1.51 | 0.46 | 1.25 |
| 4.95 | 1.13 | 1.35 | 0.67 | 1.59 | 0.49 | 1.15 |
| 5.05 | 1.08 | 1.32 | 0.71 | 1.51 | 0.52 | 1.10 |
| 5.15 | 1.01 | 1.22 | 0.77 | 1.70 | 0.55 | 1.00 |
| 5.25 | 1.02 | 1.17 | 0.80 | 1.58 | 0.58 | 0.96 |
| 5.35 | 0.99 | 1.17 | 0.86 | 1.65 | 0.65 | 0.93 |
| 5.45 | 0.99 | 1.12 | 0.87 | 1.62 | 0.67 | 0.89 |
| 5.55 | 0.96 | 1.14 | 0.94 | 1.61 | 0.72 | 0.89 |
| 5.65 | 0.95 | 1.10 | 0.96 | 1.55 | 0.76 | 0.92 |
| 5.75 | 1.00 | 1.03 | 1.02 | 1.52 | 0.78 | 0.94 |
| 5.85 | 1.00 | 1.04 | 1.04 | 1.38 | 0.86 | 0.91 |
| 5.95 | 0.94 | 1.07 | 1.10 | 1.38 | 0.91 | 0.95 |

At 1960 K:

| r (Å) | Cl–Cl | Cl–Ge | Cl–Sr | Ge–Ge | Ge–Sr | Sr–Sr |
| --- | --- | --- | --- | --- | --- | --- |
| 2.05 | 0 | 0 | 0 | 0.01 | 0 | 0 |
| 2.15 | 0 | 0 | 0 | 0.19 | 0 | 0 |
| 2.25 | 0 | 0 | 0 | 0.71 | 0 | 0 |
| 2.35 | 0 | 0 | 0.05 | 1.35 | 0 | 0 |
| 2.45 | 0 | 0 | 0.29 | 1.81 | 0 | 0 |
| 2.55 | 0.01 | 0 | 0.86 | 1.90 | 0.06 | 0 |
| 2.65 | 0.03 | 0.01 | 1.85 | 1.58 | 0.31 | 0 |
| 2.75 | 0.11 | 0 | 2.63 | 1.40 | 0.93 | 0 |
| 2.85 | 0.21 | 0.01 | 2.90 | 1.12 | 2.00 | 0 |
| 2.95 | 0.41 | 0.02 | 2.75 | 0.84 | 3.09 | 0.01 |
| 3.05 | 0.77 | 0.05 | 2.55 | 0.56 | 3.50 | 0.04 |
| 3.15 | 0.97 | 0.07 | 2.13 | 0.42 | 3.82 | 0.08 |
| 3.25 | 1.24 | 0.11 | 1.68 | 0.42 | 3.60 | 0.18 |
| 3.35 | 1.57 | 0.17 | 1.46 | 0.27 | 3.24 | 0.32 |
| 3.45 | 1.76 | 0.19 | 1.23 | 0.25 | 2.77 | 0.51 |
| 3.55 | 1.84 | 0.34 | 1.02 | 0.31 | 2.18 | 0.77 |
| 3.65 | 1.80 | 0.43 | 0.85 | 0.26 | 1.72 | 1.02 |
| 3.75 | 1.78 | 0.54 | 0.77 | 0.30 | 1.41 | 1.21 |
| 3.85 | 1.94 | 0.65 | 0.71 | 0.35 | 1.19 | 1.42 |
| 3.95 | 1.79 | 0.82 | 0.67 | 0.42 | 1.00 | 1.61 |
| 4.05 | 1.69 | 0.91 | 0.63 | 0.43 | 0.84 | 1.75 |
| 4.15 | 1.60 | 1.01 | 0.60 | 0.49 | 0.72 | 1.74 |
| 4.25 | 1.48 | 1.14 | 0.62 | 0.63 | 0.65 | 1.78 |
| 4.35 | 1.40 | 1.26 | 0.59 | 0.72 | 0.57 | 1.73 |
| 4.45 | 1.33 | 1.29 | 0.61 | 0.85 | 0.56 | 1.64 |
| 4.55 | 1.28 | 1.38 | 0.61 | 1.04 | 0.50 | 1.51 |
| 4.65 | 1.16 | 1.41 | 0.65 | 1.07 | 0.50 | 1.47 |
| 4.75 | 1.13 | 1.49 | 0.64 | 1.20 | 0.50 | 1.36 |
| 4.85 | 1.12 | 1.33 | 0.69 | 1.29 | 0.47 | 1.24 |
| 4.95 | 1.05 | 1.37 | 0.72 | 1.33 | 0.52 | 1.18 |
| 5.05 | 0.99 | 1.36 | 0.75 | 1.52 | 0.56 | 1.13 |
| 5.15 | 1.11 | 1.29 | 0.79 | 1.54 | 0.56 | 1.05 |
| 5.25 | 1.00 | 1.22 | 0.83 | 1.50 | 0.61 | 1.01 |
| 5.35 | 0.90 | 1.26 | 0.86 | 1.48 | 0.64 | 0.98 |
| 5.45 | 0.91 | 1.21 | 0.89 | 1.46 | 0.68 | 0.95 |
| 5.55 | 0.97 | 1.21 | 0.91 | 1.45 | 0.69 | 0.96 |
| 5.65 | 0.92 | 1.18 | 0.96 | 1.40 | 0.74 | 0.90 |
| 5.75 | 0.97 | 1.11 | 1.04 | 1.46 | 0.79 | 0.92 |
| 5.85 | 0.87 | 1.19 | 1.07 | 1.33 | 0.82 | 0.93 |
| 5.95 | 0.90 | 1.10 | 1.08 | 1.35 | 0.87 | 0.94 |

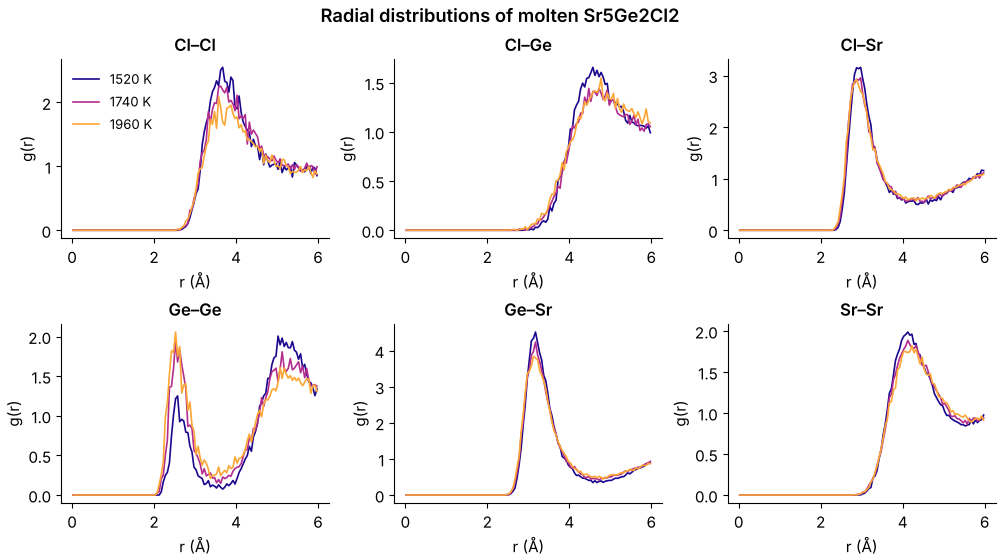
The radial distribution of each pair of elements in molten Sr5Ge2Cl2, at 1520, 1740 and 1960 K.

The number of neighbours is the integral of 4πr²ρ g(r) out to the minimum after the first peak, on the finer steps. A peak under 0.8 doesn't count, and a pair is left out unless g(r), smoothed, then falls to under 1 and under 0.6 of the peak within the range gathered.

| T (K) | Pair | Peak (Å) | Height | Minimum (Å) | Of the second round the first | Of the first round the second |
| --- | --- | --- | --- | --- | --- | --- |
| 1520 | Cl–Cl | 3.68 | 2.5 | 5.65 | 5.03 | 5.03 |
| 1740 | Cl–Cl | 3.62 | 2.3 | 5.60 | 4.68 | 4.68 |
| 1520 | Cl–Sr | 2.98 | 3.2 | 4.40 | 4.98 | 1.99 |
| 1740 | Cl–Sr | 2.98 | 3.0 | 4.50 | 4.94 | 1.97 |
| 1960 | Cl–Sr | 2.88 | 2.9 | 4.35 | 4.51 | 1.80 |
| 1520 | Ge–Ge | 2.58 | 1.3 | 3.70 | 0.37 | 0.37 |
| 1740 | Ge–Ge | 2.53 | 1.9 | 3.60 | 0.57 | 0.57 |
| 1960 | Ge–Ge | 2.53 | 2.1 | 3.45 | 0.60 | 0.60 |
| 1520 | Ge–Sr | 3.18 | 4.5 | 4.70 | 7.40 | 2.96 |
| 1740 | Ge–Sr | 3.18 | 4.2 | 4.75 | 7.12 | 2.85 |
| 1960 | Ge–Sr | 3.12 | 3.8 | 4.85 | 7.07 | 2.83 |
| 1520 | Sr–Sr | 4.12 | 2.0 | 5.55 | 10.12 | 10.12 |
| 1740 | Sr–Sr | 4.12 | 1.9 | 5.60 | 9.88 | 9.88 |
| 1960 | Sr–Sr | 4.23 | 1.8 | 5.70 | 9.94 | 9.94 |

The same integral, out to about a covalent bond's length, shows bonds between elements that were given negative nominal charges, which those charges don't allow for. The crystal's are counted for as many atoms. All runs began from one melt, so any beyond the crystal's may have formed while that was made.

| T (K) | Pair | Within (Å) | Bonds in the box |
| --- | --- | --- | --- |
| crystal at rest | Ge–Ge | 2.75 | 0.0 |
| 1520 | Ge–Ge | 2.75 | 4.6 |
| 1740 | Ge–Ge | 2.75 | 7.7 |
| 1960 | Ge–Ge | 2.75 | 8.1 |

## Diffusion

The mean squared displacement of Cl, in Å²:

| Time (ps) | 1520 K | 1740 K | 1960 K |
| --- | --- | --- | --- |
| 0.1 | 0.67 | 0.82 | 0.96 |
| 0.2 | 1.42 | 1.85 | 2.28 |
| 0.3 | 2.02 | 2.77 | 3.51 |
| 0.4 | 2.52 | 3.60 | 4.67 |
| 0.7 | 3.89 | 5.86 | 7.93 |
| 1.2 | 5.89 | 9.48 | 13.18 |
| 1.9 | 8.48 | 14.46 | 20.32 |
| 3.1 | 12.77 | 22.96 | 32.47 |
| 5.0 | 19.53 | 36.70 | 50.83 |
| 7.5 | 28.52 | 54.72 | 75.01 |
| 10.0 | 36.72 | 71.03 | 99.15 |
| 12.5 | 45.49 | 85.66 | 125.53 |
| 15.0 | 54.94 | 103.40 | 151.35 |
| 17.5 | 63.54 | 119.61 | 174.35 |
| 20.0 | 74.15 | 132.47 | 198.23 |

The mean squared displacement of Ge, in Å²:

| Time (ps) | 1520 K | 1740 K | 1960 K |
| --- | --- | --- | --- |
| 0.1 | 0.36 | 0.43 | 0.48 |
| 0.2 | 0.71 | 0.93 | 1.10 |
| 0.3 | 0.91 | 1.30 | 1.59 |
| 0.4 | 1.10 | 1.65 | 2.07 |
| 0.7 | 1.58 | 2.62 | 3.44 |
| 1.2 | 2.23 | 4.13 | 5.67 |
| 1.9 | 3.07 | 6.15 | 8.74 |
| 3.1 | 4.50 | 9.63 | 14.06 |
| 5.0 | 6.74 | 14.59 | 22.21 |
| 7.5 | 9.57 | 20.96 | 33.59 |
| 10.0 | 12.15 | 26.57 | 44.73 |
| 12.5 | 14.55 | 32.23 | 55.86 |
| 15.0 | 17.57 | 38.38 | 68.34 |
| 17.5 | 20.41 | 43.37 | 78.28 |
| 20.0 | 22.59 | 48.93 | 88.06 |

The mean squared displacement of Sr, in Å²:

| Time (ps) | 1520 K | 1740 K | 1960 K |
| --- | --- | --- | --- |
| 0.1 | 0.33 | 0.39 | 0.44 |
| 0.2 | 0.79 | 1.00 | 1.17 |
| 0.3 | 1.09 | 1.47 | 1.78 |
| 0.4 | 1.32 | 1.87 | 2.31 |
| 0.7 | 1.92 | 2.95 | 3.85 |
| 1.2 | 2.71 | 4.67 | 6.36 |
| 1.9 | 3.71 | 7.03 | 9.78 |
| 3.1 | 5.41 | 11.13 | 15.64 |
| 5.0 | 8.07 | 17.43 | 24.89 |
| 7.5 | 11.73 | 25.47 | 37.41 |
| 10.0 | 15.25 | 32.76 | 49.38 |
| 12.5 | 18.94 | 40.02 | 61.95 |
| 15.0 | 23.00 | 47.89 | 74.75 |
| 17.5 | 26.91 | 55.01 | 87.52 |
| 20.0 | 30.89 | 62.25 | 99.29 |

D is a sixth of the slope between a tenth and four tenths of the run, with an error from resampling the atoms. The table has it in 10⁻⁵ cm²/s, which is a tenth of an Å²/ps.

| Element | 1520 K | 1740 K | 1960 K |
| --- | --- | --- | --- |
| Cl | 5.99 ± 0.64 | 10.67 ± 1.01 | 16.46 ± 0.91 |
| Ge | 1.77 ± 0.20 | 3.79 ± 0.35 | 7.37 ± 0.55 |
| Sr | 2.53 ± 0.17 | 4.96 ± 0.31 | 8.28 ± 0.44 |

## Viscosity

The viscosity is V/kT times the integral of a shear stress's correlation with itself. Five independent shear stresses were followed, each in two halves of the run, and the error is the standard error of those ten. The table has the integral in mPa s against its upper limit.

| Limit (ps) | 1520 K | 1740 K | 1960 K |
| --- | --- | --- | --- |
| 0.2 | 1.33 ± 0.08 | 1.21 ± 0.05 | 1.06 ± 0.06 |
| 0.4 | 1.73 ± 0.14 | 1.39 ± 0.08 | 1.30 ± 0.12 |
| 0.6 | 1.96 ± 0.19 | 1.54 ± 0.11 | 1.45 ± 0.16 |
| 0.8 | 2.04 ± 0.21 | 1.63 ± 0.14 | 1.60 ± 0.19 |
| 1.0 | 2.15 ± 0.25 | 1.68 ± 0.18 | 1.67 ± 0.23 |
| 1.2 | 2.19 ± 0.28 | 1.70 ± 0.19 | 1.64 ± 0.24 |
| 1.4 | 2.26 ± 0.32 | 1.71 ± 0.20 | 1.62 ± 0.23 |
| 1.6 | 2.46 ± 0.35 | 1.77 ± 0.20 | 1.60 ± 0.22 |
| 1.8 | 2.58 ± 0.38 | 1.85 ± 0.23 | 1.56 ± 0.22 |
| 2.0 | 2.65 ± 0.39 | 1.82 ± 0.24 | 1.48 ± 0.24 |
| 2.2 | 2.73 ± 0.39 | 1.80 ± 0.27 | 1.32 ± 0.25 |
| 2.4 | 2.77 ± 0.40 | 1.86 ± 0.28 | 1.23 ± 0.25 |
| 2.6 | 2.78 ± 0.44 | 1.90 ± 0.28 | 1.17 ± 0.26 |
| 2.8 | 2.82 ± 0.45 | 1.91 ± 0.28 | 1.17 ± 0.28 |
| 3.0 | 2.87 ± 0.45 | 1.90 ± 0.26 | 1.28 ± 0.28 |
| 3.2 | 2.87 ± 0.46 | 1.92 ± 0.27 | 1.32 ± 0.27 |
| 3.4 | 2.82 ± 0.48 | 1.98 ± 0.25 | 1.40 ± 0.27 |
| 3.6 | 2.84 ± 0.49 | 1.97 ± 0.27 | 1.48 ± 0.28 |
| 3.8 | 2.84 ± 0.49 | 1.85 ± 0.31 | 1.53 ± 0.29 |
| 4.0 | 2.81 ± 0.50 | 1.77 ± 0.33 | 1.51 ± 0.29 |

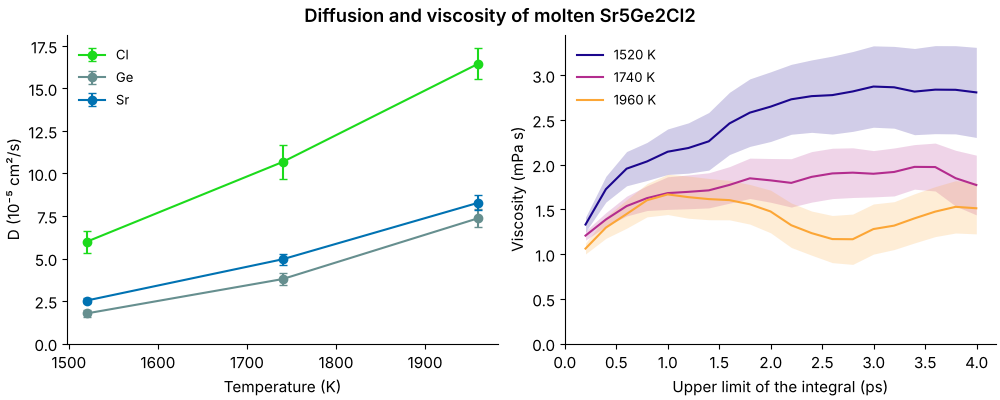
Each element's diffusion coefficient in molten Sr5Ge2Cl2 against temperature (left), and the Green–Kubo integral of its shear stress with its standard error (right). Its noise grows with the limit, so a viscosity is read from the first stretch that rises by under 15%, if there is one, and leaves out any later drift.

Noise grows with the limit, so the value taken is the mean over the first stretch, from 0.6, 1, 1.4 or 2 ps to twice that, in which the integral rises by under 15%. Half that stretch's change is added to its error in quadrature. Failing such a stretch the last is used, and gives only a lower limit if the rise is larger than the error. At 1520 K it is 2.08 ± 0.26 mPa s, from 0.6 to 1.2 ps. At 1740 K it is 1.64 ± 0.17 mPa s, from 0.6 to 1.2 ps. At 1960 K it is 1.59 ± 0.22 mPa s, from 0.6 to 1.2 ps.
